# The electronic properties of each polymorph of Mg3Ga2B4O12

The nominal charges in Mg3Ga2B4O12 are Mg +2, Ga +3, B +3 and O -2. A search with a learned interatomic potential found its low states, of which a few were chosen to stand for the rest. The states were relaxed in DFT (VASP 6.6.1, r²SCAN+rVV10, PAW, a cutoff of 600 eV, no spin-orbit coupling and no U), keeping their symmetry. They were picked by the potential's energies, as the lowest states of the close polymorphs and of some unlike ones, with samples of the orderings, so some low states are left out. The relaxations used a coarser k-mesh than the final energies and bands. A structure is given by its space group, its conventional cell in Å and degrees, and one atom of each site, with its Wyckoff position and fractional coordinates. Wave vectors and meshes refer to the primitive cell that was calculated, which isn't always the one printed. An atom's neighbours are those within 1.2 times the distance of its nearest, with each distance scaled by the two atoms' covalent radii, and any within the sum of those radii.

The states, with their space group (at a looser tolerance than in the listed structures), their energy in meV per atom above the lowest in DFT and in the learned potential, their volume in Å³/atom, and their r²SCAN+rVV10 gap in eV:
F2-1 (one ordering of polymorph F2), P1: 0.0, +3.0, 8.78, 4.90 (8.06 in the hybrid)
F3-1 (one ordering of polymorph F3), P-1: +5.1, +4.3, 9.51, 4.56 (7.62 in the hybrid)
F1-1 (one ordering of polymorph F1), C2/m: +5.3, 0.0, 9.86, 4.28 (7.30 in the hybrid)
S22 (an ordered state), P-1: +7.0, +9.8, 9.30, 4.55 (7.61 in the hybrid)
S17 (an ordered state), P-1: +7.1, +7.9, 9.41, 4.43 (7.47 in the hybrid)
S25 (an ordered state), P-1: +7.3, +10.4, 9.29, 4.55 (7.62 in the hybrid)
S13 (an ordered state), P-1: +8.2, +6.3, 9.62, 4.49 (7.54 in the hybrid)
F3-7 (an ordering of polymorph F3), P1: +9.0, +11.2, 9.28, 4.80 (7.87 in the hybrid)
F3-63 (an ordering of polymorph F3), P1: +12.1, +14.8, 9.24, 4.86 (7.94 in the hybrid)
S58 (an ordered state), P3: +14.2, +15.3, 8.92, 4.25 (7.44 in the hybrid)
F1-SQS (a special quasirandom structure of polymorph F1), P1: +28.5, +30.7, 9.29, 4.12 (7.17 in the hybrid)
S78 (an ordered state), C2: +38.5, +17.9, 9.53, 5.11 (8.16 in the hybrid)
S257 (an ordered state), P-1: +51.6, +31.1, 10.57, 4.88 (7.87 in the hybrid)
The hybrid's share of exact exchange is 1/ε∞. For F1-1, S13, S58, S78, F1-SQS, S257, F3-1, F3-7, F3-63, S17, S22 and S25 it was taken from another low structure's ε∞. Any other ordering takes its framework's.

The polymorphs in DFT, with the static energy of the lowest state calculated for each, in meV per atom above the lowest of all and then against the competing mixture:
F2: 0.0, +23.9
F3: +5.1, +28.9
F1: +5.3, +29.1
S22: +7.0, +30.9
S17: +7.1, +31.0
S25: +7.3, +31.2
S13: +8.2, +32.0
S58: +14.2, +38.0
S78: +38.5, +62.4
S257: +51.6, +75.4
In static DFT Mg3Ga2B4O12 lies 23.9 meV/atom above Ga2O3, MgB4O7 and Mg2B2O5, which are DFT's lowest mixture of the solids that the potential put in a mixture at any temperature. With the potential's free energies shifted by DFT, the lowest polymorph with DFT and its free energy above the products in meV per atom are F2 at +24.6 at 100 K, F2 at +26.4 at 300 K, F1 at +27.2 at 450 K, F1 at +26.7 at 600 K and F1 at +25.5 at 900 K. On that basis, at 100, 300, 450, 600 and 900 K Mg3Ga2B4O12 is unstable, and would split into Ga2O3, Mg2B2O5 and MgB4O7.

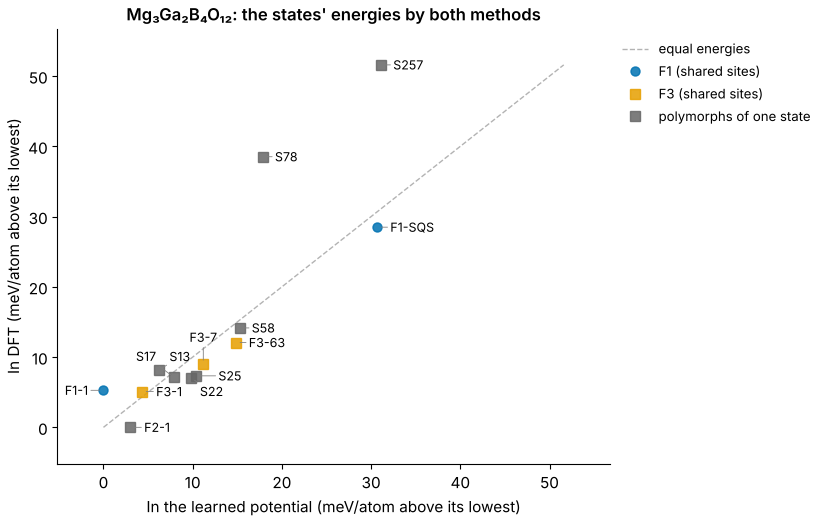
The static energies of the 13 states relaxed in r²SCAN+rVV10 against the learned potential's, by polymorph. DFT puts F2-1 lowest, and the potential's lowest of these, F1-1, 5.3 meV/atom above it. After a common shift the two differ by 8.1 meV/atom, as a root mean square.

## Each polymorph's properties

Each polymorph has its own properties, averaged over its own orderings and no others. An ordering's share is the potential's, for all the orderings that it stands for, times the Boltzmann factor of what DFT changes in the energy of its cell. Where one ordering's DFT energy is rough, its polymorph keeps the potential's shares, and DFT moves no weight. An error of 1 meV per atom in a large cell is several kT, so DFT's shares can fall on one ordering by chance, and the average under the potential's own shares follows in brackets. The spread is that over the orderings. The polymorphs' properties are for static structures, with no thermal expansion and no shift of the gap by vibrations.

Polymorph F2, from its one ordering with a weight in DFT, F2-1:
volume: 8.78 Å³/atom
r²SCAN+rVV10 gap: 4.900 eV
r²SCAN+rVV10 direct gap: 4.900 eV
gap in the hybrid: 8.055 eV
mean inverse hole mass: 0.26 per electron mass
mean inverse electron mass: 1.99 per electron mass
framework's ε∞: 3.11

Polymorph F3 at 100 K: F3-1 100%. That is 1.0 effective orderings, and DFT moved under 0.05% of the weight.
volume: 9.51 Å³/atom, spread 0.00 (9.51)
r²SCAN+rVV10 gap: 4.562 eV, spread 0.002 (4.562)
r²SCAN+rVV10 direct gap: 4.562 eV, spread 0.002 (4.562)
gap in the hybrid: 7.621 eV, spread 0.002 (7.621)
mean inverse hole mass: 0.24 per electron mass, spread 0.00 (0.24)
mean inverse electron mass: 2.06 per electron mass

Polymorph F3 at 200 K: F3-1 97%, F3-7 2.9%. That is 1.1 effective orderings, and DFT moved 2.9% of the weight.
volume: 9.50 Å³/atom, spread 0.04 (9.51)
r²SCAN+rVV10 gap: 4.569 eV, spread 0.040 (4.562)
r²SCAN+rVV10 direct gap: 4.569 eV, spread 0.040 (4.562)
gap in the hybrid: 7.628 eV, spread 0.041 (7.621)
mean inverse hole mass: 0.24 per electron mass, spread 0.00 (0.24)
mean inverse electron mass: 2.06 per electron mass, spread 0.00 (2.06)

Polymorph F3 at 300 K: F3-1 82%, F3-7 18%. That is 1.4 effective orderings, and DFT moved 18% of the weight.
volume: 9.47 Å³/atom, spread 0.09 (9.51)
r²SCAN+rVV10 gap: 4.604 eV, spread 0.090 (4.562)
r²SCAN+rVV10 direct gap: 4.604 eV, spread 0.091 (4.562)
gap in the hybrid: 7.665 eV, spread 0.094 (7.621)
mean inverse hole mass: 0.23 per electron mass, spread 0.01 (0.24)
mean inverse electron mass: 2.06 per electron mass, spread 0.00 (2.06)

Polymorph F3 at 450 K: F3-1 52%, F3-7 47%. That is 2.0 effective orderings, and DFT moved 47% of the weight.
volume: 9.40 Å³/atom, spread 0.11 (9.50)
r²SCAN+rVV10 gap: 4.675 eV, spread 0.118 (4.564)
r²SCAN+rVV10 direct gap: 4.677 eV, spread 0.119 (4.564)
gap in the hybrid: 7.740 eV, spread 0.124 (7.623)
mean inverse hole mass: 0.23 per electron mass, spread 0.01 (0.24)
mean inverse electron mass: 2.06 per electron mass, spread 0.00 (2.06)

Polymorph F3 at 600 K: F3-7 65%, F3-1 30%, F3-63 4.8%. That is 1.9 effective orderings, and DFT moved 64% of the weight.
volume: 9.35 Å³/atom, spread 0.10 (9.49)
r²SCAN+rVV10 gap: 4.729 eV, spread 0.111 (4.575)
r²SCAN+rVV10 direct gap: 4.732 eV, spread 0.113 (4.576)
gap in the hybrid: 7.796 eV, spread 0.117 (7.635)
mean inverse hole mass: 0.22 per electron mass, spread 0.02 (0.24)
mean inverse electron mass: 2.06 per electron mass, spread 0.00 (2.06)

Polymorph F3 at 750 K: F3-7 69%, F3-1 17%, F3-63 13%. That is 1.9 effective orderings, and DFT moved 63% of the weight.
volume: 9.32 Å³/atom, spread 0.09 (9.46)
r²SCAN+rVV10 gap: 4.764 eV, spread 0.095 (4.609)
r²SCAN+rVV10 direct gap: 4.769 eV, spread 0.099 (4.610)
gap in the hybrid: 7.834 eV, spread 0.101 (7.671)
mean inverse hole mass: 0.21 per electron mass, spread 0.02 (0.23)
mean inverse electron mass: 2.06 per electron mass, spread 0.00 (2.06)

Polymorph F3 at 900 K: F3-7 66%, F3-63 24%, F3-1 10%. That is 2.0 effective orderings, and DFT moved 48% of the weight.
volume: 9.30 Å³/atom, spread 0.07 (9.41)
r²SCAN+rVV10 gap: 4.787 eV, spread 0.081 (4.663)
r²SCAN+rVV10 direct gap: 4.795 eV, spread 0.087 (4.666)
gap in the hybrid: 7.859 eV, spread 0.087 (7.728)
mean inverse hole mass: 0.20 per electron mass, spread 0.02 (0.22)
mean inverse electron mass: 2.06 per electron mass, spread 0.00 (2.06)

Polymorph F3 at 1050 K: F3-7 59%, F3-63 34%, F3-1 6.5%. That is 2.1 effective orderings, and DFT moved 32% of the weight.
volume: 9.28 Å³/atom, spread 0.06 (9.36)
r²SCAN+rVV10 gap: 4.803 eV, spread 0.070 (4.718)
r²SCAN+rVV10 direct gap: 4.813 eV, spread 0.077 (4.723)
gap in the hybrid: 7.877 eV, spread 0.076 (7.785)
mean inverse hole mass: 0.20 per electron mass, spread 0.02 (0.21)
mean inverse electron mass: 2.06 per electron mass, spread 0.00 (2.06)

Polymorph F3 at 1200 K: F3-7 52%, F3-63 43%, F3-1 4.3%. That is 2.2 effective orderings, and DFT moved 20% of the weight.
volume: 9.27 Å³/atom, spread 0.05 (9.32)
r²SCAN+rVV10 gap: 4.814 eV, spread 0.061 (4.758)
r²SCAN+rVV10 direct gap: 4.826 eV, spread 0.069 (4.766)
gap in the hybrid: 7.889 eV, spread 0.067 (7.829)
mean inverse hole mass: 0.19 per electron mass, spread 0.02 (0.21)
mean inverse electron mass: 2.05 per electron mass, spread 0.00 (2.06)

Polymorph F3 at 1500 K: F3-63 57%, F3-7 41%, F3-1 2.2%. That is 2.0 effective orderings, and DFT moved 11% of the weight.
volume: 9.26 Å³/atom, spread 0.04 (9.29)
r²SCAN+rVV10 gap: 4.827 eV, spread 0.049 (4.802)
r²SCAN+rVV10 direct gap: 4.843 eV, spread 0.059 (4.815)
gap in the hybrid: 7.904 eV, spread 0.055 (7.877)
mean inverse hole mass: 0.19 per electron mass, spread 0.02 (0.19)
mean inverse electron mass: 2.05 per electron mass, spread 0.00 (2.05)

Polymorph F3 at 1800 K: F3-63 66%, F3-7 32%, F3-1 1.3%. That is 1.8 effective orderings, and DFT moved 7.4% of the weight.
volume: 9.26 Å³/atom, spread 0.03 (9.27)
r²SCAN+rVV10 gap: 4.835 eV, spread 0.042 (4.822)
r²SCAN+rVV10 direct gap: 4.852 eV, spread 0.051 (4.838)
gap in the hybrid: 7.913 eV, spread 0.048 (7.899)
mean inverse hole mass: 0.18 per electron mass, spread 0.02 (0.19)
mean inverse electron mass: 2.05 per electron mass, spread 0.00 (2.05)

Polymorph F1, from its one ordering with a weight in DFT, F1-1:
volume: 9.86 Å³/atom
r²SCAN+rVV10 gap: 4.280 eV
r²SCAN+rVV10 direct gap: 4.469 eV
gap in the hybrid: 7.300 eV
mean inverse hole mass: 0.31 per electron mass
mean inverse electron mass: 2.01 per electron mass

Polymorph S22, which is taken as one ordered structure:
volume: 9.30 Å³/atom
r²SCAN+rVV10 gap: 4.550 eV
r²SCAN+rVV10 direct gap: 4.692 eV
gap in the hybrid: 7.611 eV
mean inverse hole mass: 0.40 per electron mass
mean inverse electron mass: 1.97 per electron mass

Polymorph S17, which is taken as one ordered structure:
volume: 9.41 Å³/atom
r²SCAN+rVV10 gap: 4.428 eV
r²SCAN+rVV10 direct gap: 4.428 eV
gap in the hybrid: 7.472 eV
mean inverse hole mass: 0.07 per electron mass
mean inverse electron mass: 1.85 per electron mass

Polymorph S25, which is taken as one ordered structure:
volume: 9.29 Å³/atom
r²SCAN+rVV10 gap: 4.548 eV
r²SCAN+rVV10 direct gap: 4.558 eV
gap in the hybrid: 7.620 eV
mean inverse hole mass: 0.36 per electron mass
mean inverse electron mass: 1.99 per electron mass

Polymorph S13, which is taken as one ordered structure:
volume: 9.62 Å³/atom
r²SCAN+rVV10 gap: 4.494 eV
r²SCAN+rVV10 direct gap: 4.494 eV
gap in the hybrid: 7.543 eV
mean inverse hole mass: 0.26 per electron mass
mean inverse electron mass: 2.06 per electron mass

Polymorph S58, which is taken as one ordered structure:
volume: 8.92 Å³/atom
r²SCAN+rVV10 gap: 4.247 eV
r²SCAN+rVV10 direct gap: 4.670 eV
gap in the hybrid: 7.436 eV
mean inverse hole mass: 0.32 per electron mass
mean inverse electron mass: 1.46 per electron mass

Polymorph S78, which is taken as one ordered structure:
volume: 9.53 Å³/atom
r²SCAN+rVV10 gap: 5.109 eV
r²SCAN+rVV10 direct gap: 5.409 eV
gap in the hybrid: 8.156 eV
mean inverse hole mass: 0.25 per electron mass
mean inverse electron mass: 1.91 per electron mass

Polymorph S257, which is taken as one ordered structure:
volume: 10.57 Å³/atom
r²SCAN+rVV10 gap: 4.879 eV
r²SCAN+rVV10 direct gap: 4.959 eV
gap in the hybrid: 7.869 eV
mean inverse hole mass: 0.17 per electron mass
mean inverse electron mass: 1.93 per electron mass

The average r²SCAN+rVV10 gap of polymorph F3 at 300 K, as each ordering's share times its value:
F3-1: 0.8213 × 4.562 = 3.7468
F3-7: 0.1786 × 4.797 = 0.8567
The sum is 4.6035 over shares of 0.9999, which gives 4.604 eV.

The average r²SCAN+rVV10 gap of polymorph F3 at 900 K, as each ordering's share times its value:
F3-7: 0.6555 × 4.797 = 3.1444
F3-63: 0.2409 × 4.858 = 1.1704
F3-1: 0.1036 × 4.562 = 0.4726
The sum is 4.7874 over shares of 1.0000, which gives 4.787 eV.

The mean density of states of polymorph F1 at 300 K, per eV and atom, every 0.2 eV from -8 eV, with each ordering's valence top or Fermi level at 0:
0.35 0.41 0.14 0.09 0.14 0.18 0.08 0.28 0.19 0.20 0.24 0.39 0.43 0.37 0.34 0.42 0.43 0.32 0.43 0.52 0.53 0.42 0.45 0.50 0.46 0.45 0.45 0.37 0.69 0.65 0.46 0.75 0.92 1.10 0.82 0.51 0.14 0.03 0.23 0.47 0.22 0.01 0.00 0.00 0.00 0.00 0.00 0.00 0.00 0.00 0.00 0.00 0.00 0.00 0.00 0.00 0.00 0.00 0.00 0.00 0.00 0.00 0.01 0.01 0.03 0.04 0.03 0.06 0.03 0.08 0.13 0.17 0.20 0.11 0.20 0.13 0.27 0.14 0.35 0.55 0.22 0.08 0.06 0.17 0.28 0.66 0.62 0.21 0.22 0.21 0.16 0.18 0.23 0.30 0.40 0.31 0.30 0.32 0.23 0.38 0.39 0.31 0.44 0.35 0.42 0.34 0.26 0.13 0.12

The mean density of states of polymorph F1 at 900 K, per eV and atom, every 0.2 eV from -8 eV, with each ordering's valence top or Fermi level at 0:
0.35 0.41 0.14 0.09 0.14 0.18 0.08 0.28 0.19 0.20 0.24 0.39 0.43 0.37 0.34 0.42 0.43 0.32 0.43 0.52 0.53 0.42 0.45 0.50 0.46 0.45 0.45 0.37 0.69 0.65 0.46 0.75 0.92 1.10 0.82 0.51 0.14 0.03 0.23 0.47 0.22 0.01 0.00 0.00 0.00 0.00 0.00 0.00 0.00 0.00 0.00 0.00 0.00 0.00 0.00 0.00 0.00 0.00 0.00 0.00 0.00 0.00 0.01 0.01 0.03 0.04 0.03 0.06 0.03 0.08 0.13 0.17 0.20 0.11 0.20 0.13 0.27 0.14 0.35 0.55 0.22 0.08 0.06 0.17 0.28 0.66 0.62 0.21 0.22 0.21 0.16 0.18 0.23 0.30 0.40 0.31 0.30 0.32 0.23 0.38 0.39 0.31 0.44 0.35 0.42 0.34 0.26 0.13 0.12

The mean density of states of polymorph F3 at 300 K, per eV and atom, every 0.2 eV from -8 eV, with each ordering's valence top or Fermi level at 0:
0.46 0.15 0.14 0.30 0.15 0.24 0.12 0.11 0.32 0.22 0.30 0.34 0.37 0.38 0.41 0.36 0.36 0.42 0.35 0.37 0.45 0.41 0.40 0.44 0.47 0.47 0.50 0.53 0.53 0.54 0.68 0.70 0.75 0.82 0.88 0.77 0.46 0.17 0.16 0.54 0.22 0.01 0.00 0.00 0.00 0.00 0.00 0.00 0.00 0.00 0.00 0.00 0.00 0.00 0.00 0.00 0.00 0.00 0.00 0.00 0.00 0.00 0.00 0.00 0.01 0.01 0.04 0.03 0.05 0.03 0.07 0.16 0.26 0.14 0.08 0.25 0.35 0.19 0.12 0.14 0.22 0.30 0.33 0.22 0.15 0.04 0.16 0.74 0.40 0.32 0.32 0.22 0.23 0.27 0.25 0.23 0.26 0.24 0.23 0.24 0.34 0.36 0.36 0.41 0.42 0.41 0.36 0.30 0.25

The mean density of states of polymorph F3 at 900 K, per eV and atom, every 0.2 eV from -8 eV, with each ordering's valence top or Fermi level at 0:
0.26 0.11 0.13 0.26 0.19 0.19 0.19 0.19 0.24 0.27 0.34 0.40 0.37 0.37 0.37 0.35 0.35 0.38 0.38 0.37 0.41 0.38 0.40 0.42 0.45 0.45 0.47 0.50 0.50 0.56 0.65 0.70 0.78 0.83 0.86 0.77 0.53 0.32 0.23 0.37 0.24 0.01 0.00 0.00 0.00 0.00 0.00 0.00 0.00 0.00 0.00 0.00 0.00 0.00 0.00 0.00 0.00 0.00 0.00 0.00 0.00 0.00 0.00 0.00 0.00 0.01 0.03 0.04 0.07 0.08 0.09 0.12 0.17 0.16 0.15 0.21 0.22 0.21 0.20 0.19 0.23 0.26 0.29 0.20 0.13 0.09 0.10 0.22 0.27 0.55 0.34 0.25 0.31 0.32 0.27 0.24 0.22 0.22 0.22 0.25 0.29 0.32 0.35 0.40 0.40 0.39 0.36 0.36 0.35

The mean density of states of polymorph F2 at 300 K, per eV and atom, every 0.2 eV from -8 eV, with each ordering's valence top or Fermi level at 0:
0.00 0.08 0.16 0.20 0.20 0.26 0.29 0.29 0.30 0.28 0.42 0.53 0.55 0.59 0.50 0.54 0.52 0.40 0.36 0.22 0.20 0.22 0.28 0.36 0.39 0.40 0.49 0.56 0.58 0.56 0.57 0.65 0.67 0.68 0.73 0.76 0.70 0.66 0.51 0.35 0.12 0.00 0.00 0.00 0.00 0.00 0.00 0.00 0.00 0.00 0.00 0.00 0.00 0.00 0.00 0.00 0.00 0.00 0.00 0.00 0.00 0.00 0.00 0.00 0.00 0.00 0.02 0.03 0.02 0.04 0.07 0.06 0.13 0.15 0.20 0.29 0.23 0.15 0.08 0.16 0.23 0.22 0.26 0.23 0.17 0.14 0.17 0.14 0.15 0.19 0.19 0.19 0.25 0.28 0.31 0.32 0.27 0.24 0.32 0.33 0.33 0.31 0.34 0.36 0.35 0.33 0.36 0.34 0.29 0.28 0.36

The mean density of states of polymorph F2 at 900 K, per eV and atom, every 0.2 eV from -8 eV, with each ordering's valence top or Fermi level at 0:
0.00 0.08 0.16 0.20 0.20 0.26 0.29 0.29 0.30 0.28 0.42 0.53 0.55 0.59 0.50 0.54 0.52 0.40 0.36 0.22 0.20 0.22 0.28 0.36 0.39 0.40 0.49 0.56 0.58 0.56 0.57 0.65 0.67 0.68 0.73 0.76 0.70 0.66 0.51 0.35 0.12 0.00 0.00 0.00 0.00 0.00 0.00 0.00 0.00 0.00 0.00 0.00 0.00 0.00 0.00 0.00 0.00 0.00 0.00 0.00 0.00 0.00 0.00 0.00 0.00 0.00 0.02 0.03 0.02 0.04 0.07 0.06 0.13 0.15 0.20 0.29 0.23 0.15 0.08 0.16 0.23 0.22 0.26 0.23 0.17 0.14 0.17 0.14 0.15 0.19 0.19 0.19 0.25 0.28 0.31 0.32 0.27 0.24 0.32 0.33 0.33 0.31 0.34 0.36 0.35 0.33 0.36 0.34 0.29 0.28 0.36

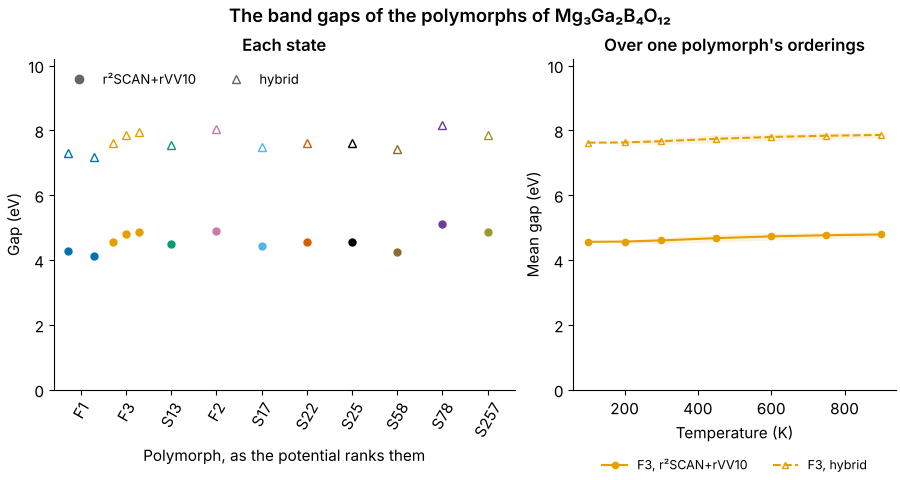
Left, the gaps of each polymorph's states that have DFT, with the hybrid's as triangles; in r²SCAN+rVV10 F1 has 4.12 to 4.28 eV, counting the cell that began quasirandom. Right, each polymorph with shared sites averaged over its own static orderings alone, with their spread shaded. In r²SCAN+rVV10 F3 has 4.60 eV at 300 K and 4.79 at 900 K.

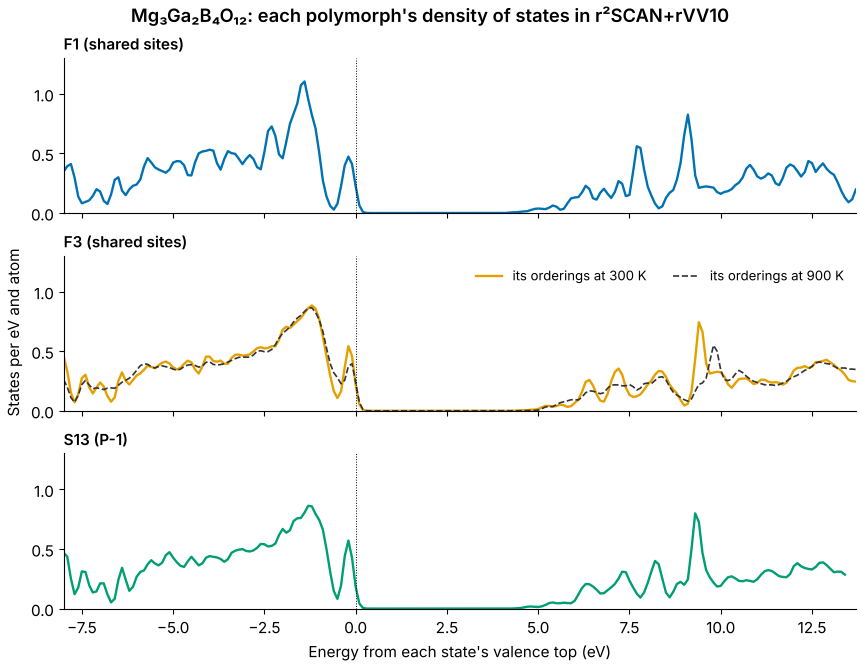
The density of states of F1, F3 and S13, the lowest 3 polymorphs in the potential at 300 K that have DFT. F3 is averaged over its own static orderings, as weighted at 300 and 900 K. Each state's valence top is put at 0, and each is smeared by 0.1 eV.
